# The search for the structures of SrMnAg2I8

The nominal charges in SrMnAg2I8 are Sr +2, Mn +4, Ag +1 and I -1. A search relaxed 46017 starts, in cells of up to 60 atoms, and found 4259 distinct states, numbered from the lowest. These energies come from a learned interatomic potential, not from DFT, and are for static structures at zero pressure. They are in meV per atom above the lowest state. A structure is given by its space group, its conventional cell in Å and degrees, and one atom of each site, with its Wyckoff position and fractional coordinates. Wave vectors and meshes refer to the primitive cell that was calculated, which isn't always the one printed. An atom's neighbours are those within 1.2 times the distance of its nearest, with each distance scaled by the two atoms' covalent radii, and any within the sum of those radii.

## The course of the search

Of the states, 64 lie within 5 meV/atom of the lowest, 298 within 10, 2010 within 25, 3111 within 50 and 4256 within 100. After the first search, 3 more lineages each began from starts of their own, and then all were merged. Before the merger the first search ended at +3.8 meV/atom, and the others at +9.7, +9.4 and +5.8. No start reached the lowest state directly: it came from changing or reordering another, so a lower state may well exist. Within 50 meV/atom of it, starts reached 3079 states, 2290 of them only once and 193 twice. By the Chao1 estimate about 13510 more in that range were missed.

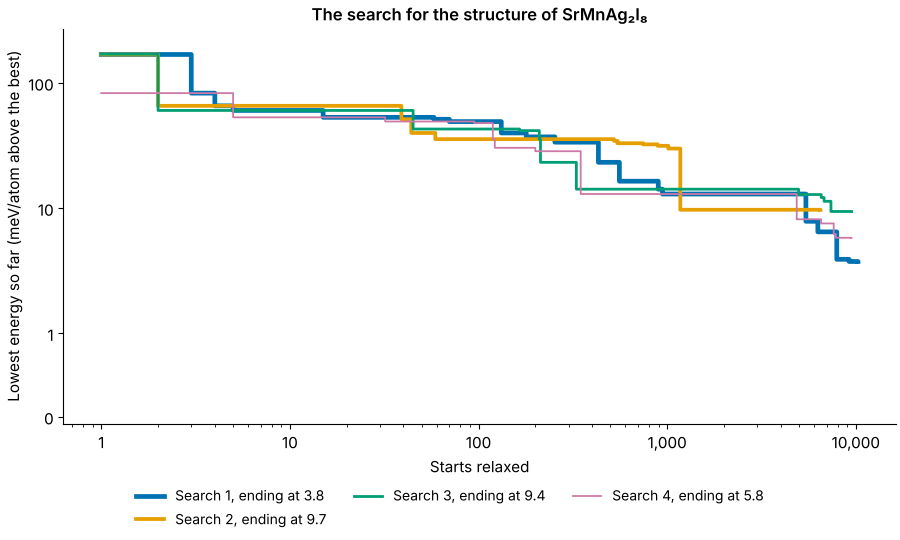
The lowest energy against the number of starts in 4 independent searches, which ended at 3.8, 9.7, 9.4 and 5.8 meV/atom above the lowest state. They were then merged, and 9,900 more starts, not shown, lowered it by 3.8 meV/atom. The energy axis is linear up to 1 meV/atom and logarithmic above.

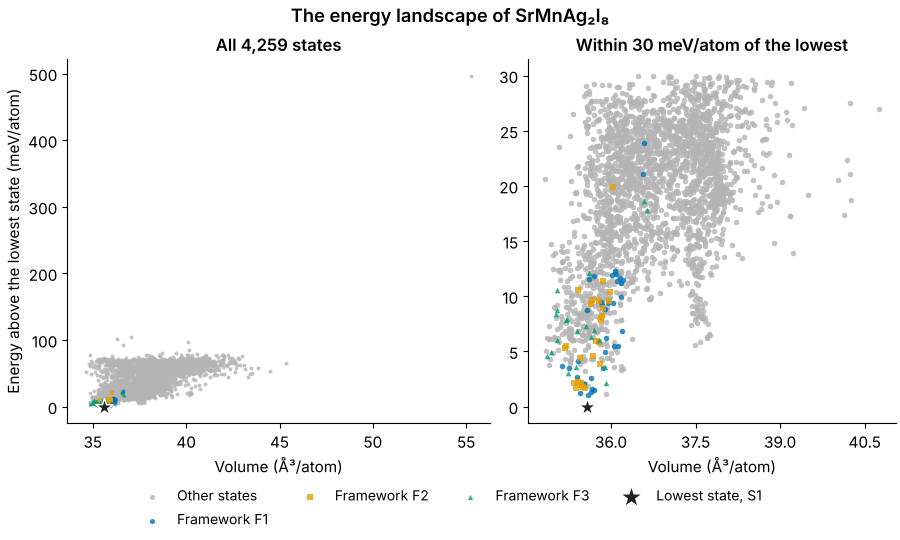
The energy and volume of the 4,259 states that the search relaxed fully, of which 2,519 lie within 30 meV/atom of the lowest. The lowest, S1, has space group P1 and 35.57 Å³/atom. Only the lower starts were followed to the end, so high states are under-counted. A framework's colour marks any state that loosely matches its geometry, in a cell of any size.

## The low-lying structures

S1, with 24 atoms in the cell that was calculated:
P1; a 4.357, b 11.013, c 18.018, α 80.9, β 90.0, γ 90.0
Sr 0.677 0.261 0.237
Sr 0.177 0.266 0.956
Mn 0.165 0.242 0.499
Mn 0.665 0.285 0.694
Ag 0.114 0.665 0.117
Ag 0.612 0.862 0.077
Ag 0.667 0.954 0.353
Ag 0.166 0.573 0.841
I 0.680 0.499 0.939
I 0.177 0.407 0.119
I 0.132 0.738 0.526
I 0.677 0.120 0.074
I 0.174 0.370 0.347
I 0.666 0.075 0.475
I 0.875 0.711 0.391
I 0.181 0.028 0.255
I 0.664 0.401 0.537
I 0.164 0.126 0.656
I 0.630 0.789 0.668
I 0.623 0.700 0.215
I 0.165 0.452 0.718
I 0.675 0.157 0.846
I 0.122 0.827 0.979
I 0.373 0.817 0.803
Sr has 7 I at 3.29–3.54 Å; Mn has 6 I at 2.87–2.95 Å; Ag has 4 I at 2.75–2.90 Å; I–I contacts of 2.74 Å.
Volume 35.57 Å³/atom. Energy 0.0 meV/atom.
By those neighbours, the Sr polyhedra share edges and faces with one another and form chains; the Mn polyhedra share edges with one another and form chains; the Ag polyhedra share corners and edges with one another and form chains. All the bonds between cations and anions together form isolated groups and a three-dimensional network.

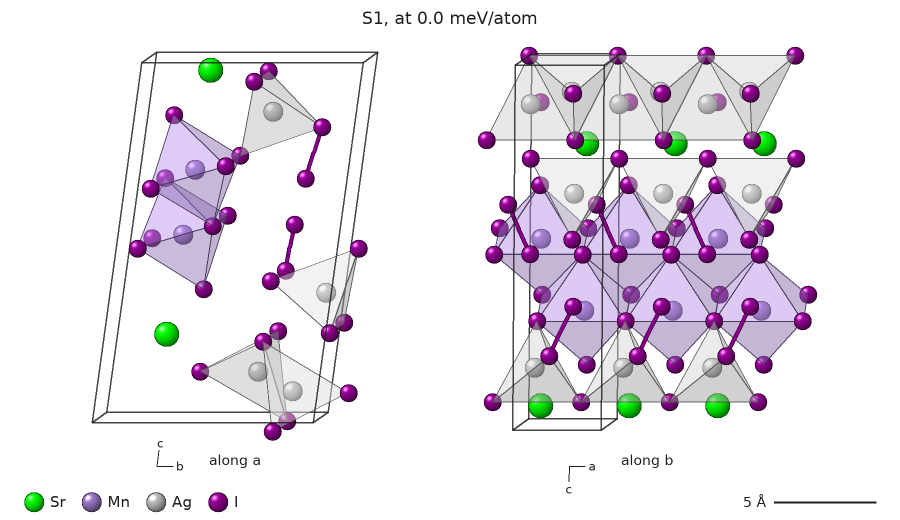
S1, at 0.0 meV/atom, seen along a (left) and along b (right), with its conventional cell outlined. Polyhedra are drawn round Mn and Ag, and the bonds of Sr are left out.

S2, with 24 atoms in the cell that was calculated:
P1; a 4.391, b 11.228, c 17.626, α 79.5, β 89.4, γ 88.9
Sr 0.679 0.741 0.759
Sr 0.173 0.718 0.065
Mn 0.176 0.753 0.505
Mn 0.694 0.735 0.306
Ag 0.137 0.356 0.873
Ag 0.507 0.104 0.926
Ag 0.656 0.059 0.650
Ag 0.888 0.387 0.215
I 0.678 0.502 0.072
I 0.181 0.597 0.883
I 0.143 0.261 0.466
I 0.668 0.863 0.935
I 0.186 0.615 0.657
I 0.670 0.911 0.538
I 0.887 0.289 0.604
I 0.174 0.969 0.748
I 0.680 0.602 0.461
I 0.175 0.884 0.349
I 0.560 0.210 0.315
I 0.648 0.277 0.794
I 0.186 0.577 0.266
I 0.670 0.866 0.155
I 0.031 0.181 0.016
I 0.282 0.189 0.172
Sr has 7 or 8 I at 3.24–3.70 Å; Mn has 6 I at 2.81–3.04 Å; Ag has 4 I at 2.75–3.03 Å; I–I contacts of 2.74–2.99 Å.
Volume 35.59 Å³/atom. Energy +1.1 meV/atom.
By those neighbours, the Sr polyhedra share edges and faces with one another and form chains; the Mn polyhedra share edges with one another and form chains; the Ag polyhedra share corners and edges with one another and form isolated groups and chains. All the bonds between cations and anions together form isolated groups and a three-dimensional network.

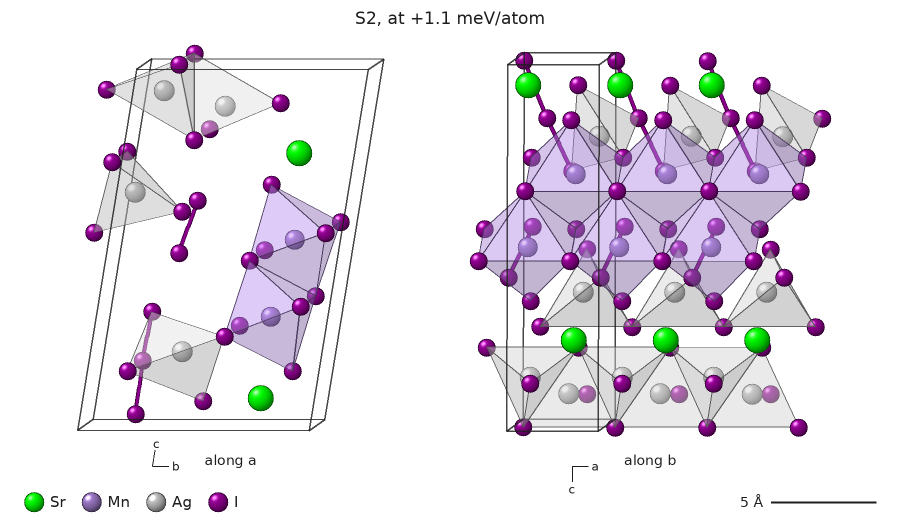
S2, at +1.1 meV/atom, seen along a (left) and along b (right), with its conventional cell outlined. Polyhedra are drawn round Mn and Ag, and the bonds of Sr are left out.

S3, with 24 atoms in the cell that was calculated:
P1; a 4.339, b 11.156, c 18.168, α 101.5, β 90.1, γ 90.4
Sr 0.304 0.741 0.283
Sr 0.802 0.766 0.941
Mn 0.809 0.753 0.519
Mn 0.309 0.754 0.715
Ag 0.851 0.358 0.152
Ag 0.396 0.126 0.090
Ag 0.336 0.062 0.368
Ag 0.790 0.448 0.008
I 0.296 0.534 0.932
I 0.804 0.610 0.152
I 0.843 0.267 0.552
I 0.308 0.877 0.076
I 0.800 0.602 0.371
I 0.311 0.906 0.472
I 0.109 0.292 0.418
I 0.806 0.962 0.270
I 0.309 0.608 0.564
I 0.815 0.904 0.664
I 0.406 0.250 0.692
I 0.348 0.285 0.231
I 0.806 0.608 0.758
I 0.304 0.915 0.858
I 0.882 0.199 0.001
I 0.691 0.226 0.821
Sr has 7 I at 3.26–3.56 Å; Mn has 6 I at 2.83–3.01 Å; Ag has 4 I at 2.74–2.97 Å; I–I contacts of 2.70–3.21 Å.
Volume 35.91 Å³/atom. Energy +1.2 meV/atom.
By those neighbours, the Sr polyhedra share faces with one another and form chains; the Mn polyhedra share edges with one another and form chains; the Ag polyhedra share corners and edges with one another and form chains. All the bonds between cations and anions together form isolated groups and a three-dimensional network.

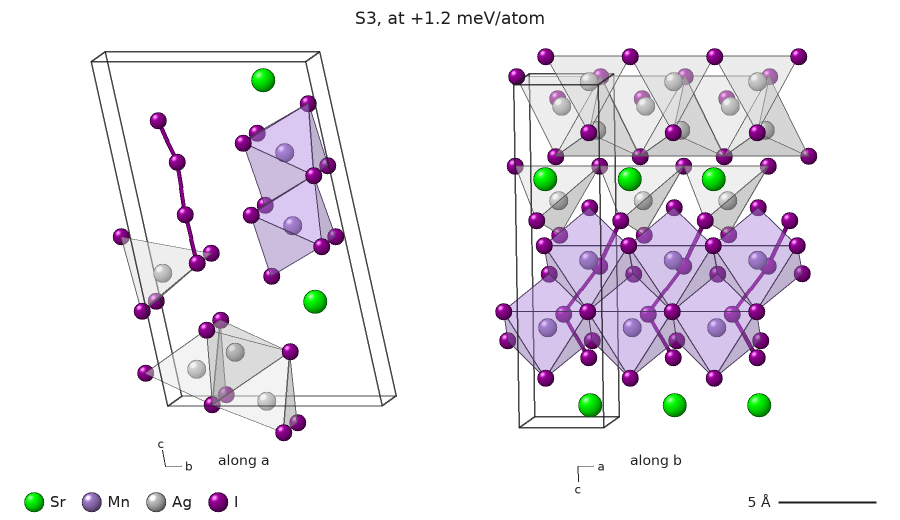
S3, at +1.2 meV/atom, seen along a (left) and along b (right), with its conventional cell outlined. Polyhedra are drawn round Mn and Ag, and the bonds of Sr are left out.

S4, with 48 atoms in the cell that was calculated:
P1; a 4.384, b 17.632, c 22.264, α 98.5, β 90.1, γ 90.2
Sr 0.694 0.730 0.616
Sr 0.204 0.041 0.629
Sr 0.665 0.757 0.115
Sr 0.169 0.053 0.126
Mn 0.219 0.489 0.624
Mn 0.711 0.291 0.626
Mn 0.166 0.513 0.116
Mn 0.662 0.316 0.135
Ag 0.193 0.821 0.803
Ag 0.417 0.864 0.938
Ag 0.555 0.626 0.930
Ag 0.733 0.199 0.784
Ag 0.006 0.885 0.310
Ag 0.647 0.935 0.437
Ag 0.402 0.590 0.449
Ag 0.159 0.165 0.280
I 0.705 0.045 0.738
I 0.198 0.855 0.688
I 0.277 0.407 0.876
I 0.702 0.918 0.557
I 0.198 0.635 0.691
I 0.703 0.533 0.546
I 0.070 0.552 0.855
I 0.191 0.729 0.507
I 0.709 0.438 0.698
I 0.204 0.339 0.553
I 0.585 0.260 0.900
I 0.687 0.749 0.850
I 0.206 0.244 0.707
I 0.705 0.143 0.560
I 0.001 0.960 0.887
I 0.265 0.109 0.899
I 0.675 0.066 0.240
I 0.166 0.882 0.189
I 0.064 0.493 0.360
I 0.662 0.935 0.052
I 0.167 0.662 0.186
I 0.663 0.556 0.038
I 0.786 0.637 0.349
I 0.163 0.743 0.003
I 0.662 0.472 0.193
I 0.158 0.358 0.055
I 0.644 0.341 0.386
I 0.536 0.795 0.348
I 0.164 0.288 0.217
I 0.669 0.164 0.071
I 0.153 0.014 0.395
I 0.391 0.202 0.398
Sr has 7 or 8 I at 3.25–3.74 Å; Mn has 6 I at 2.79–3.05 Å; Ag has 4 or 5 I at 2.72–3.35 Å; I–I contacts of 2.73–3.05 Å.
Volume 35.46 Å³/atom. Energy +1.2 meV/atom.
By those neighbours, the Sr polyhedra share edges and faces with one another and form chains; the Mn polyhedra share edges with one another and form chains; the Ag polyhedra share corners and edges with one another and form isolated groups and chains. All the bonds between cations and anions together form isolated groups and a three-dimensional network.

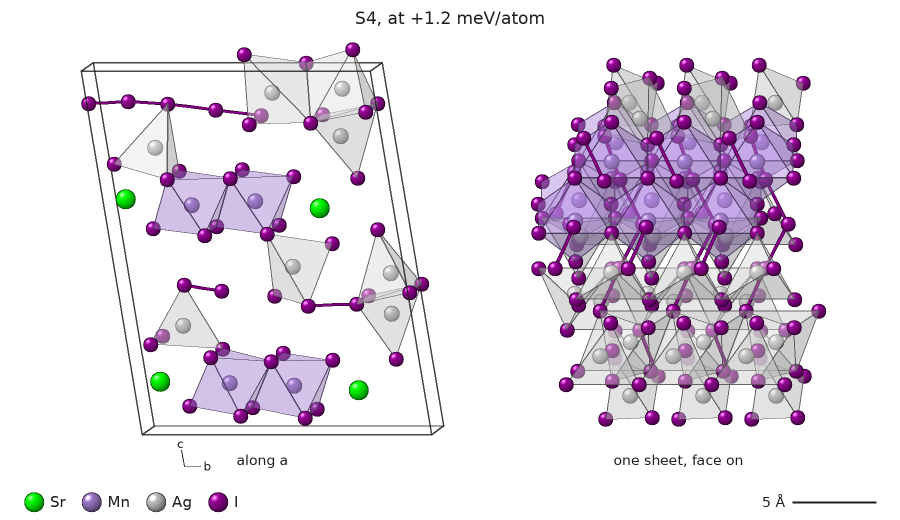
S4, at +1.2 meV/atom, seen along a (left) and as one sheet, face on (right), with its conventional cell outlined. Polyhedra are drawn round Mn and Ag, and the bonds of Sr are left out.

S5, with 48 atoms in the cell that was calculated:
P1; a 4.387, b 19.066, c 22.524, α 65.3, β 88.6, γ 89.7
Sr 0.846 0.749 0.254
Sr 0.353 0.060 0.613
Sr 0.851 0.754 0.752
Sr 0.352 0.054 0.113
Mn 0.365 0.509 0.384
Mn 0.847 0.310 0.491
Mn 0.366 0.509 0.887
Mn 0.847 0.311 0.994
Ag 0.174 0.890 0.375
Ag 0.783 0.948 0.478
Ag 0.435 0.588 0.685
Ag 0.324 0.167 0.719
Ag 0.179 0.891 0.878
Ag 0.812 0.943 0.975
Ag 0.561 0.598 0.165
Ag 0.325 0.165 0.215
I 0.846 0.070 0.721
I 0.339 0.880 0.260
I 0.207 0.505 0.621
I 0.856 0.932 0.101
I 0.342 0.661 0.373
I 0.860 0.549 0.285
I 0.928 0.650 0.541
I 0.355 0.742 0.150
I 0.844 0.466 0.479
I 0.354 0.355 0.394
I 0.814 0.355 0.723
I 0.693 0.806 0.459
I 0.340 0.273 0.587
I 0.862 0.158 0.497
I 0.324 0.023 0.898
I 0.562 0.217 0.808
I 0.844 0.067 0.220
I 0.342 0.883 0.762
I 0.231 0.500 0.126
I 0.857 0.935 0.603
I 0.344 0.662 0.871
I 0.860 0.549 0.785
I 0.957 0.644 0.043
I 0.361 0.744 0.649
I 0.845 0.469 0.981
I 0.354 0.356 0.896
I 0.808 0.348 0.228
I 0.703 0.799 0.960
I 0.339 0.281 0.088
I 0.860 0.160 0.000
I 0.299 0.022 0.397
I 0.550 0.210 0.309
Sr has 7 or 8 I at 3.24–3.86 Å; Mn has 6 I at 2.79–3.09 Å; Ag has 4 I at 2.74–3.22 Å; I–I contacts of 2.74–2.99 Å.
Volume 35.64 Å³/atom. Energy +1.4 meV/atom.
By those neighbours, the Sr polyhedra share edges and faces with one another and form chains; the Mn polyhedra share edges with one another and form chains; the Ag polyhedra share corners and edges with one another and form isolated groups and chains. All the bonds between cations and anions together form isolated groups and a three-dimensional network.

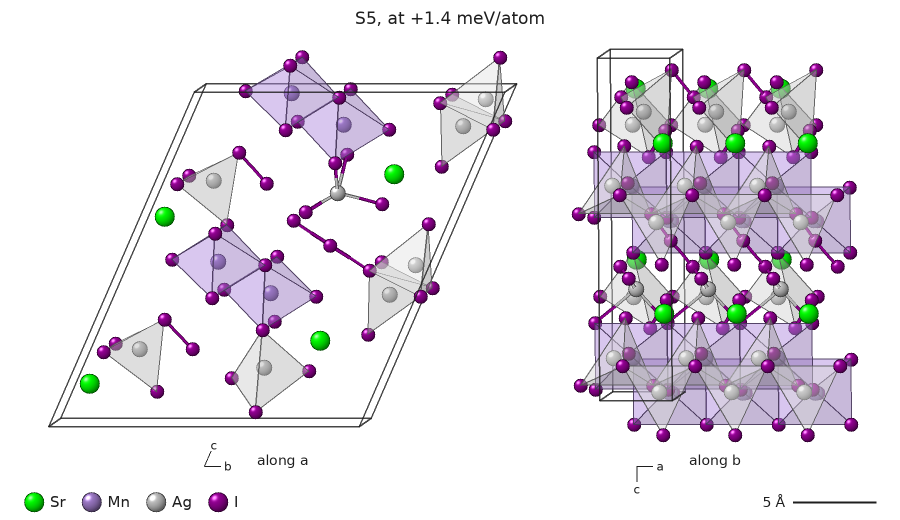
S5, at +1.4 meV/atom, seen along a (left) and along b (right), with its conventional cell outlined. Polyhedra are drawn round Mn and Ag where four to nine neighbours enclose it, and the bonds of Sr are left out.

S6, with 48 atoms in the cell that was calculated:
P1; a 4.387, b 11.227, c 35.132, α 98.1, β 90.0, γ 90.0
Sr 0.613 0.112 0.386
Sr 0.113 0.753 0.023
Sr 0.616 0.626 0.874
Sr 0.116 0.238 0.536
Mn 0.105 0.001 0.254
Mn 0.605 0.864 0.155
Mn 0.139 0.487 0.754
Mn 0.639 0.376 0.656
Ag 0.062 0.780 0.443
Ag 0.458 0.557 0.468
Ag 0.602 0.360 0.328
Ag 0.102 0.504 0.081
Ag 0.961 0.306 0.941
Ag 0.567 0.085 0.967
Ag 0.346 0.885 0.800
Ag 0.846 0.978 0.610
I 0.616 0.532 0.032
I 0.114 0.026 0.446
I 0.059 0.493 0.241
I 0.613 0.320 0.471
I 0.112 0.947 0.331
I 0.605 0.177 0.267
I 0.798 0.583 0.310
I 0.116 0.333 0.378
I 0.604 0.826 0.235
I 0.104 0.038 0.174
I 0.561 0.372 0.169
I 0.567 0.667 0.401
I 0.105 0.688 0.143
I 0.612 0.918 0.078
I 0.071 0.199 0.008
I 0.300 0.282 0.100
I 0.613 0.026 0.540
I 0.113 0.544 0.939
I 0.007 0.998 0.746
I 0.614 0.839 0.963
I 0.121 0.430 0.829
I 0.628 0.663 0.774
I 0.740 0.098 0.816
I 0.114 0.838 0.869
I 0.627 0.316 0.732
I 0.127 0.547 0.678
I 0.507 0.865 0.664
I 0.488 0.188 0.897
I 0.128 0.200 0.636
I 0.621 0.434 0.580
I 0.986 0.676 0.513
I 0.239 0.766 0.593
Sr has 7 or 8 I at 3.25–3.68 Å; Mn has 6 I at 2.80–3.01 Å; Ag has 4 I at 2.76–3.00 Å; I–I contacts of 2.74–3.07 Å.
Volume 35.69 Å³/atom. Energy +1.5 meV/atom.
By those neighbours, the Sr polyhedra share edges and faces with one another and form chains; the Mn polyhedra share edges with one another and form chains; the Ag polyhedra share corners and edges with one another and form isolated groups and chains. All the bonds between cations and anions together form isolated groups and a three-dimensional network.

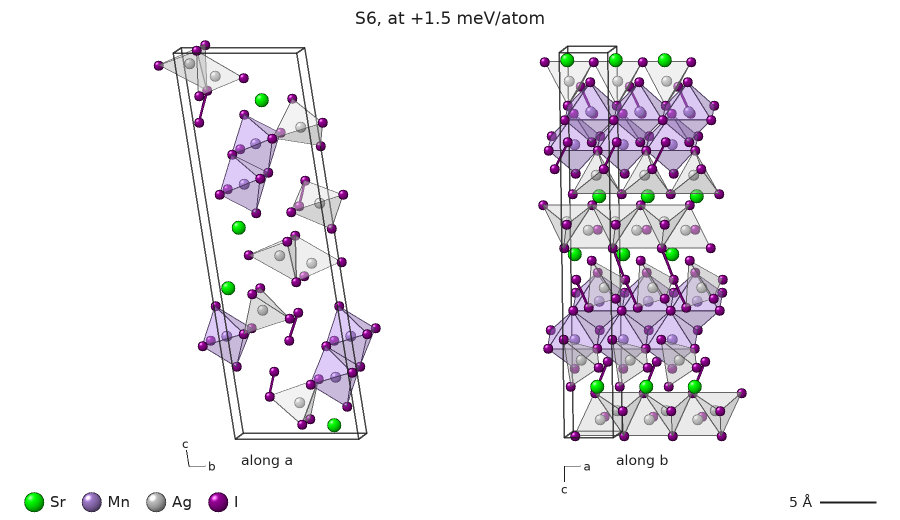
S6, at +1.5 meV/atom, seen along a (left) and along b (right), with its conventional cell outlined. Polyhedra are drawn round Mn and Ag, and the bonds of Sr are left out.

S7, with 24 atoms in the cell that was calculated:
P1; a 4.385, b 11.289, c 17.621, α 79.1, β 89.4, γ 88.3
Sr 0.855 0.257 0.248
Sr 0.357 0.281 0.942
Mn 0.370 0.284 0.492
Mn 0.852 0.294 0.690
Ag 0.173 0.641 0.108
Ag 0.796 0.899 0.053
Ag 0.441 0.959 0.414
Ag 0.324 0.603 0.834
I 0.846 0.507 0.931
I 0.343 0.401 0.118
I 0.211 0.749 0.496
I 0.863 0.136 0.067
I 0.347 0.405 0.338
I 0.866 0.120 0.452
I 0.935 0.730 0.351
I 0.369 0.041 0.258
I 0.847 0.429 0.534
I 0.360 0.145 0.644
I 0.813 0.800 0.647
I 0.694 0.721 0.196
I 0.342 0.449 0.725
I 0.867 0.152 0.841
I 0.312 0.816 0.977
I 0.559 0.830 0.785
Sr has 8 I at 3.25–3.93 Å; Mn has 6 I at 2.79–3.09 Å; Ag has 4 I at 2.74–3.21 Å; I–I contacts of 2.74–2.96 Å.
Volume 35.66 Å³/atom. Energy +1.6 meV/atom.
By those neighbours, the Sr polyhedra share edges and faces with one another and form chains; the Mn polyhedra share edges with one another and form chains; the Ag polyhedra share corners and edges with one another and form chains. All the bonds between cations and anions together form isolated groups and a three-dimensional network.

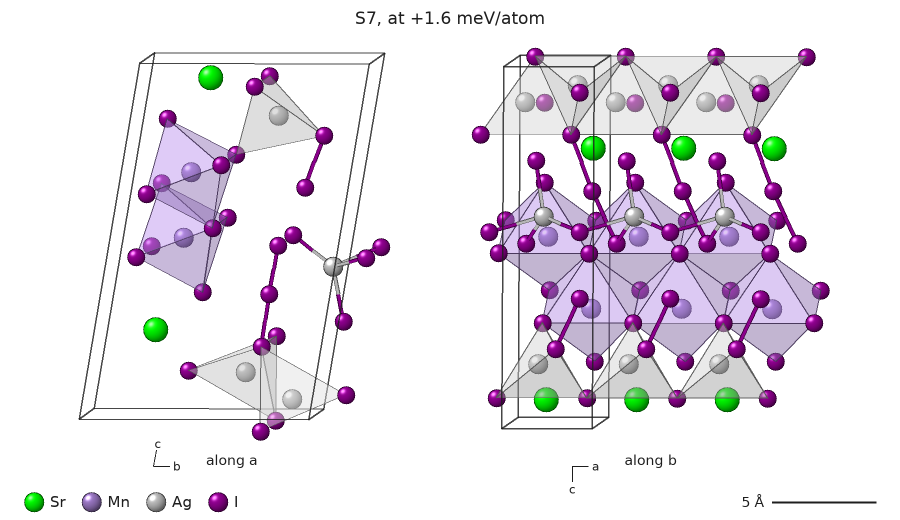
S7, at +1.6 meV/atom, seen along a (left) and along b (right), with its conventional cell outlined. Polyhedra are drawn round Mn and Ag where four to nine neighbours enclose it, and the bonds of Sr are left out.

S8, with 24 atoms in the cell that was calculated:
P1; a 4.390, b 11.113, c 17.537, α 83.2, β 89.6, γ 88.7
Sr 0.693 0.763 0.752
Sr 0.202 0.736 0.057
Mn 0.200 0.764 0.507
Mn 0.709 0.752 0.309
Ag 0.177 0.386 0.835
Ag 0.433 0.109 0.873
Ag 0.549 0.134 0.630
Ag 0.747 0.437 0.212
I 0.712 0.521 0.058
I 0.201 0.618 0.871
I 0.275 0.251 0.418
I 0.688 0.883 0.935
I 0.201 0.621 0.650
I 0.686 0.917 0.555
I 0.051 0.287 0.565
I 0.181 0.987 0.745
I 0.705 0.612 0.455
I 0.192 0.899 0.357
I 0.594 0.205 0.269
I 0.682 0.292 0.761
I 0.209 0.587 0.260
I 0.697 0.875 0.161
I 0.008 0.215 0.970
I 0.272 0.205 0.118
Sr has 8 I at 3.24–3.74 Å; Mn has 6 I at 2.79–3.08 Å; Ag has 4 or 5 I at 2.73–3.37 Å; I–I contacts of 2.82–3.04 Å.
Volume 35.39 Å³/atom. Energy +1.7 meV/atom.
By those neighbours, the Sr polyhedra share edges and faces with one another and form chains; the Mn polyhedra share edges with one another and form chains; the Ag polyhedra share corners and edges with one another and form chains. All the bonds between cations and anions together form isolated groups and a three-dimensional network.

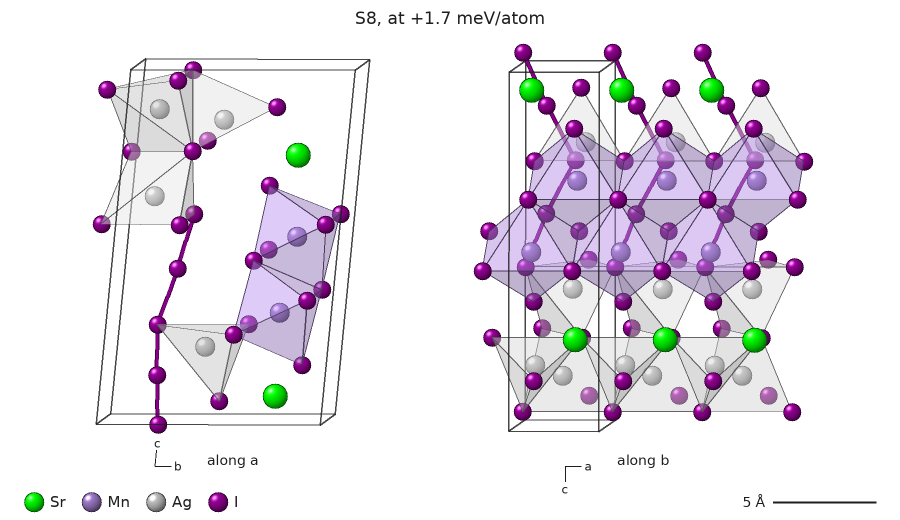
S8, at +1.7 meV/atom, seen along a (left) and along b (right), with its conventional cell outlined. Polyhedra are drawn round Mn and Ag, and the bonds of Sr are left out.

S9, with 24 atoms in the cell that was calculated:
P1; a 4.375, b 11.136, c 17.614, α 83.7, β 89.6, γ 89.6
Sr 0.670 0.754 0.763
Sr 0.179 0.728 0.069
Mn 0.174 0.754 0.513
Mn 0.681 0.738 0.317
Ag 0.169 0.413 0.795
Ag 0.392 0.088 0.883
Ag 0.541 0.127 0.634
Ag 0.708 0.423 0.217
I 0.681 0.514 0.066
I 0.172 0.606 0.879
I 0.281 0.237 0.420
I 0.674 0.873 0.946
I 0.172 0.612 0.658
I 0.667 0.903 0.565
I 0.053 0.276 0.568
I 0.167 0.976 0.751
I 0.674 0.600 0.463
I 0.171 0.886 0.366
I 0.571 0.191 0.273
I 0.669 0.269 0.770
I 0.177 0.574 0.268
I 0.676 0.866 0.172
I 0.001 0.223 0.967
I 0.235 0.194 0.114
Sr has 8 I at 3.24–3.75 Å; Mn has 6 I at 2.80–3.06 Å; Ag has 4 or 5 I at 2.72–3.09 Å; I–I contacts of 2.77–3.17 Å.
Volume 35.55 Å³/atom. Energy +1.7 meV/atom.
By those neighbours, the Sr polyhedra share edges and faces with one another and form chains; the Mn polyhedra share edges with one another and form chains; the Ag polyhedra share corners and edges with one another and form chains. All the bonds between cations and anions together form isolated groups and a three-dimensional network.

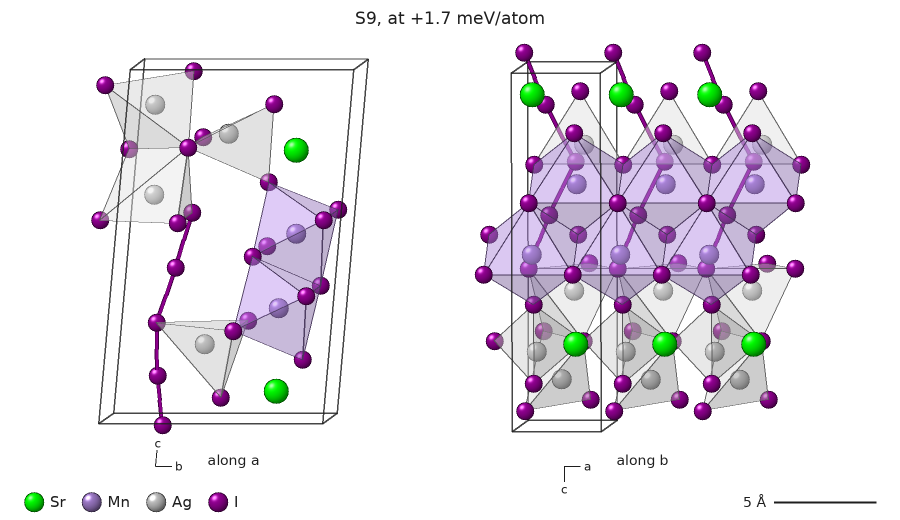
S9, at +1.7 meV/atom, seen along a (left) and along b (right), with its conventional cell outlined. Polyhedra are drawn round Mn and Ag, and the bonds of Sr are left out.

S10, with 24 atoms in the cell that was calculated:
P1; a 4.382, b 11.140, c 17.573, α 83.4, β 89.5, γ 89.4
Sr 0.851 0.756 0.758
Sr 0.360 0.729 0.066
Mn 0.356 0.751 0.514
Mn 0.863 0.739 0.316
Ag 0.341 0.398 0.818
Ag 0.592 0.096 0.880
Ag 0.704 0.124 0.632
Ag 0.893 0.424 0.217
I 0.864 0.515 0.064
I 0.355 0.612 0.878
I 0.441 0.238 0.420
I 0.853 0.876 0.944
I 0.354 0.609 0.657
I 0.847 0.903 0.563
I 0.214 0.275 0.567
I 0.346 0.978 0.751
I 0.856 0.599 0.461
I 0.352 0.886 0.365
I 0.746 0.193 0.272
I 0.845 0.277 0.766
I 0.359 0.575 0.266
I 0.857 0.866 0.170
I 0.179 0.220 0.968
I 0.421 0.196 0.116
Sr has 8 I at 3.24–3.73 Å; Mn has 6 I at 2.79–3.07 Å; Ag has 4 or 5 I at 2.72–3.19 Å; I–I contacts of 2.80–3.09 Å.
Volume 35.50 Å³/atom. Energy +1.8 meV/atom.
By those neighbours, the Sr polyhedra share edges and faces with one another and form chains; the Mn polyhedra share edges with one another and form chains; the Ag polyhedra share corners and edges with one another and form chains. All the bonds between cations and anions together form isolated groups and a three-dimensional network.

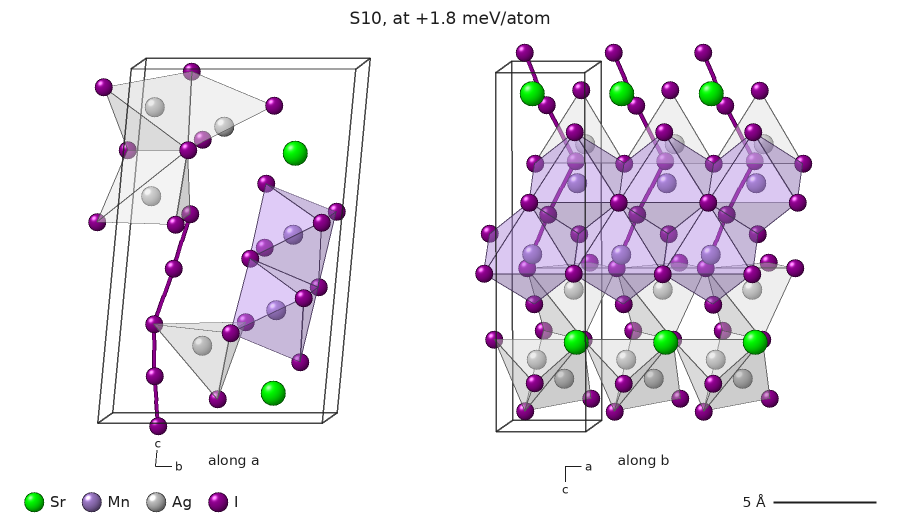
S10, at +1.8 meV/atom, seen along a (left) and along b (right), with its conventional cell outlined. Polyhedra are drawn round Mn and Ag, and the bonds of Sr are left out.

S11, with 48 atoms in the cell that was calculated:
P1; a 4.400, b 11.300, c 34.668, α 97.6, β 90.2, γ 90.5
Sr 0.644 0.883 0.619
Sr 0.134 0.253 0.968
Sr 0.639 0.377 0.125
Sr 0.143 0.759 0.466
Mn 0.139 0.997 0.747
Mn 0.656 0.115 0.847
Mn 0.164 0.514 0.246
Mn 0.666 0.622 0.345
Ag 0.096 0.212 0.562
Ag 0.493 0.440 0.533
Ag 0.626 0.624 0.674
Ag 0.849 0.507 0.893
Ag 0.983 0.690 0.066
Ag 0.462 0.942 0.032
Ag 0.380 0.116 0.199
Ag 0.859 0.016 0.389
I 0.635 0.464 0.964
I 0.146 0.967 0.557
I 0.091 0.506 0.766
I 0.639 0.677 0.531
I 0.147 0.059 0.670
I 0.636 0.824 0.731
I 0.840 0.412 0.696
I 0.143 0.663 0.625
I 0.640 0.170 0.769
I 0.140 0.946 0.826
I 0.517 0.634 0.842
I 0.604 0.331 0.601
I 0.144 0.292 0.867
I 0.635 0.059 0.923
I 0.988 0.807 0.994
I 0.238 0.726 0.914
I 0.645 0.970 0.461
I 0.140 0.456 0.060
I 0.041 0.004 0.255
I 0.634 0.174 0.033
I 0.148 0.573 0.170
I 0.650 0.339 0.226
I 0.767 0.908 0.184
I 0.132 0.165 0.129
I 0.655 0.683 0.268
I 0.150 0.453 0.323
I 0.519 0.134 0.337
I 0.511 0.825 0.101
I 0.154 0.798 0.365
I 0.644 0.564 0.421
I 0.015 0.317 0.490
I 0.255 0.231 0.410
Sr has 7 or 8 I at 3.25–3.67 Å; Mn has 6 I at 2.80–3.04 Å; Ag has 4 I at 2.72–3.00 Å; I–I contacts of 2.73–3.14 Å.
Volume 35.59 Å³/atom. Energy +1.9 meV/atom.
By those neighbours, the Sr polyhedra share edges and faces with one another and form chains; the Mn polyhedra share edges with one another and form chains; the Ag polyhedra share corners and edges with one another and form isolated groups and chains. All the bonds between cations and anions together form isolated groups and a three-dimensional network.

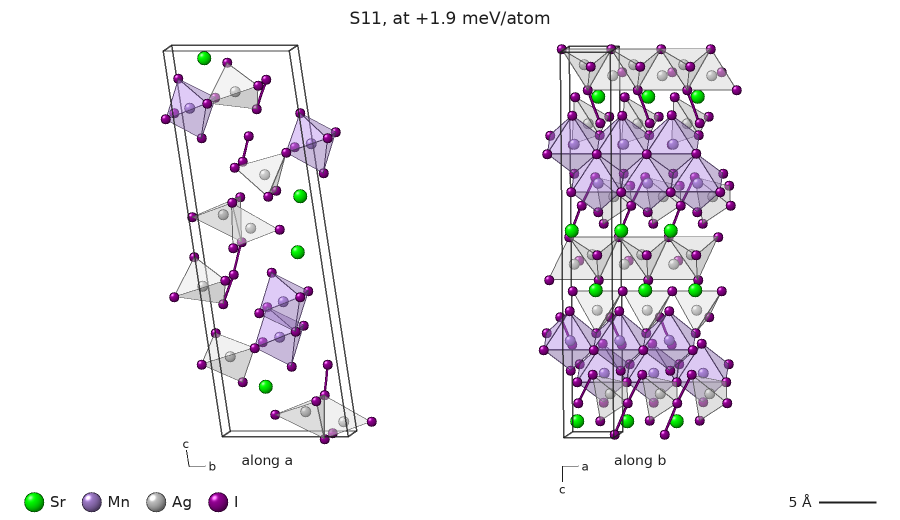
S11, at +1.9 meV/atom, seen along a (left) and along b (right), with its conventional cell outlined. Polyhedra are drawn round Mn and Ag, and the bonds of Sr are left out.

S12, with 48 atoms in the cell that was calculated:
P1; a 4.383, b 19.748, c 21.792, α 64.5, β 89.3, γ 90.0
Sr 0.377 0.993 0.247
Sr 0.870 0.328 0.604
Sr 0.373 0.495 0.743
Sr 0.868 0.828 0.103
Mn 0.872 0.115 0.369
Mn 0.366 0.209 0.474
Mn 0.864 0.617 0.870
Mn 0.345 0.706 0.979
Ag 0.882 0.773 0.393
Ag 0.625 0.606 0.512
Ag 0.517 0.744 0.623
Ag 0.335 0.100 0.682
Ag 0.886 0.307 0.898
Ag 0.656 0.100 0.015
Ag 0.527 0.240 0.123
Ag 0.184 0.593 0.204
I 0.366 0.223 0.712
I 0.871 0.863 0.257
I 0.780 0.906 0.674
I 0.372 0.962 0.092
I 0.873 0.972 0.369
I 0.382 0.167 0.268
I 0.008 0.850 0.580
I 0.885 0.108 0.138
I 0.371 0.066 0.471
I 0.878 0.257 0.375
I 0.483 0.957 0.769
I 0.379 0.753 0.478
I 0.870 0.152 0.580
I 0.373 0.346 0.483
I 0.048 0.617 0.408
I 0.815 0.039 0.846
I 0.367 0.722 0.213
I 0.872 0.363 0.759
I 0.790 0.407 0.167
I 0.378 0.463 0.592
I 0.867 0.475 0.867
I 0.375 0.666 0.769
I 0.014 0.349 0.078
I 0.878 0.611 0.636
I 0.361 0.565 0.972
I 0.863 0.756 0.879
I 0.478 0.456 0.267
I 0.383 0.247 0.982
I 0.856 0.652 0.082
I 0.368 0.846 0.983
I 0.049 0.127 0.906
I 0.794 0.534 0.342
Sr has 8 I at 3.23–3.73 Å; Mn has 6 I at 2.80–3.07 Å; Ag has 4 or 5 I at 2.72–3.37 Å; I–I contacts of 2.78–3.14 Å.
Volume 35.46 Å³/atom. Energy +2.0 meV/atom.
By those neighbours, the Sr polyhedra share edges and faces with one another and form chains; the Mn polyhedra share edges with one another and form chains; the Ag polyhedra share corners and edges with one another and form isolated groups and chains. All the bonds between cations and anions together form isolated groups and a three-dimensional network.

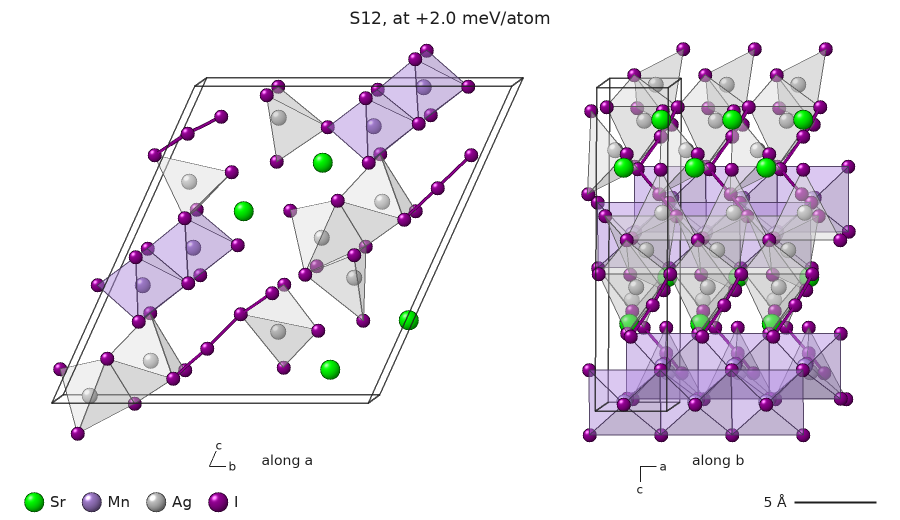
S12, at +2.0 meV/atom, seen along a (left) and along b (right), with its conventional cell outlined. Polyhedra are drawn round Mn and Ag, and the bonds of Sr are left out.

S13, with 48 atoms in the cell that was calculated:
P1; a 8.744, b 11.144, c 17.698, α 98.7, β 90.2, γ 90.3
Sr 0.659 0.751 0.240
Sr 0.909 0.729 0.944
Sr 0.160 0.751 0.252
Sr 0.410 0.729 0.944
Mn 0.920 0.753 0.490
Mn 0.661 0.725 0.689
Mn 0.402 0.753 0.490
Mn 0.160 0.722 0.690
Ag 0.944 0.364 0.116
Ag 0.686 0.132 0.067
Ag 0.675 0.064 0.349
Ag 0.914 0.418 0.840
Ag 0.452 0.363 0.119
Ag 0.358 0.094 0.127
Ag 0.005 0.106 0.133
Ag 0.416 0.416 0.839
I 0.656 0.501 0.938
I 0.913 0.610 0.120
I 0.943 0.252 0.521
I 0.662 0.877 0.066
I 0.901 0.612 0.341
I 0.662 0.909 0.457
I 0.573 0.298 0.392
I 0.916 0.977 0.254
I 0.661 0.602 0.536
I 0.915 0.878 0.646
I 0.670 0.216 0.667
I 0.694 0.297 0.210
I 0.908 0.563 0.724
I 0.659 0.855 0.841
I 0.950 0.182 0.987
I 0.806 0.183 0.802
I 0.157 0.503 0.936
I 0.404 0.608 0.120
I 0.436 0.263 0.526
I 0.162 0.878 0.067
I 0.415 0.613 0.342
I 0.162 0.903 0.444
I 0.076 0.277 0.385
I 0.408 0.977 0.257
I 0.161 0.594 0.536
I 0.409 0.878 0.646
I 0.168 0.216 0.662
I 0.190 0.302 0.213
I 0.410 0.564 0.725
I 0.159 0.854 0.841
I 0.418 0.184 0.989
I 0.304 0.182 0.798
Sr has 7 or 8 I at 3.26–3.75 Å; Mn has 6 I at 2.84–3.01 Å; Ag has 4 I at 2.75–3.01 Å; I–I contacts of 2.73–2.76 Å.
Volume 35.52 Å³/atom. Energy +2.0 meV/atom.
By those neighbours, the Sr polyhedra share edges and faces with one another and form chains; the Mn polyhedra share edges with one another and form chains; the Ag polyhedra share corners and edges with one another and form chains. All the bonds between cations and anions together form isolated groups and a three-dimensional network.

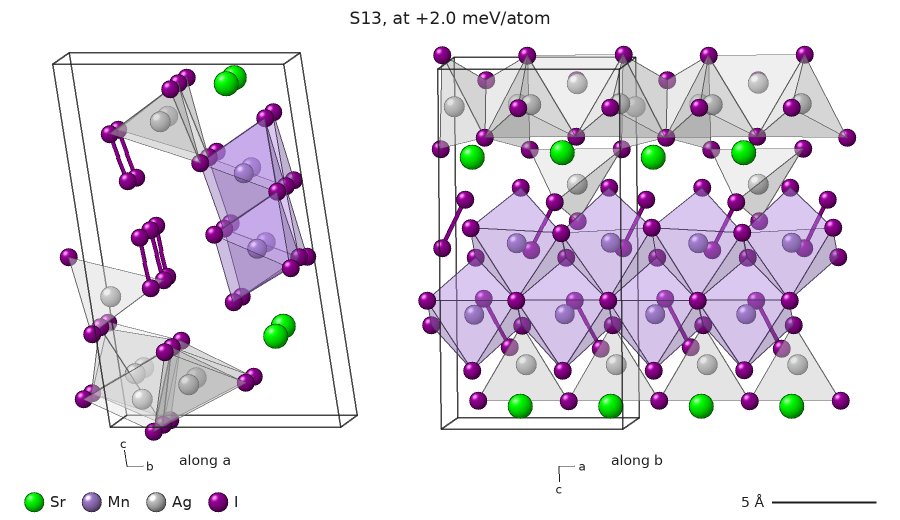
S13, at +2.0 meV/atom, seen along a (left) and along b (right), with its conventional cell outlined. Polyhedra are drawn round Mn and Ag, and the bonds of Sr are left out.

S14, with 48 atoms in the cell that was calculated:
P1; a 4.401, b 17.480, c 22.393, α 80.9, β 89.4, γ 89.7
Sr 0.308 0.270 0.619
Sr 0.806 0.956 0.635
Sr 0.325 0.230 0.121
Sr 0.823 0.922 0.136
Mn 0.780 0.512 0.629
Mn 0.279 0.712 0.632
Mn 0.817 0.476 0.119
Mn 0.300 0.677 0.128
Ag 0.830 0.171 0.806
Ag 0.566 0.118 0.949
Ag 0.474 0.362 0.937
Ag 0.111 0.813 0.803
Ag 0.979 0.130 0.307
Ag 0.468 0.060 0.448
Ag 0.592 0.414 0.452
Ag 0.100 0.776 0.302
I 0.306 0.954 0.742
I 0.806 0.143 0.691
I 0.740 0.579 0.875
I 0.307 0.082 0.562
I 0.799 0.363 0.695
I 0.300 0.469 0.550
I 0.963 0.433 0.860
I 0.815 0.273 0.511
I 0.286 0.560 0.703
I 0.795 0.663 0.559
I 0.415 0.727 0.899
I 0.327 0.237 0.858
I 0.791 0.758 0.710
I 0.304 0.859 0.562
I 0.993 0.028 0.893
I 0.730 0.878 0.899
I 0.321 0.917 0.243
I 0.820 0.106 0.194
I 0.937 0.512 0.364
I 0.331 0.050 0.062
I 0.820 0.329 0.191
I 0.327 0.431 0.043
I 0.208 0.368 0.354
I 0.834 0.243 0.010
I 0.318 0.524 0.195
I 0.818 0.631 0.053
I 0.437 0.678 0.391
I 0.451 0.201 0.357
I 0.811 0.719 0.207
I 0.320 0.827 0.063
I 0.948 0.988 0.398
I 0.705 0.822 0.400
Sr has 8 I at 3.24–3.71 Å; Mn has 6 I at 2.79–3.05 Å; Ag has 4 or 5 I at 2.72–3.34 Å; I–I contacts of 2.80–3.09 Å.
Volume 35.44 Å³/atom. Energy +2.1 meV/atom.
By those neighbours, the Sr polyhedra share edges and faces with one another and form chains; the Mn polyhedra share edges with one another and form chains; the Ag polyhedra share corners and edges with one another and form isolated groups and chains. All the bonds between cations and anions together form isolated groups and a three-dimensional network.

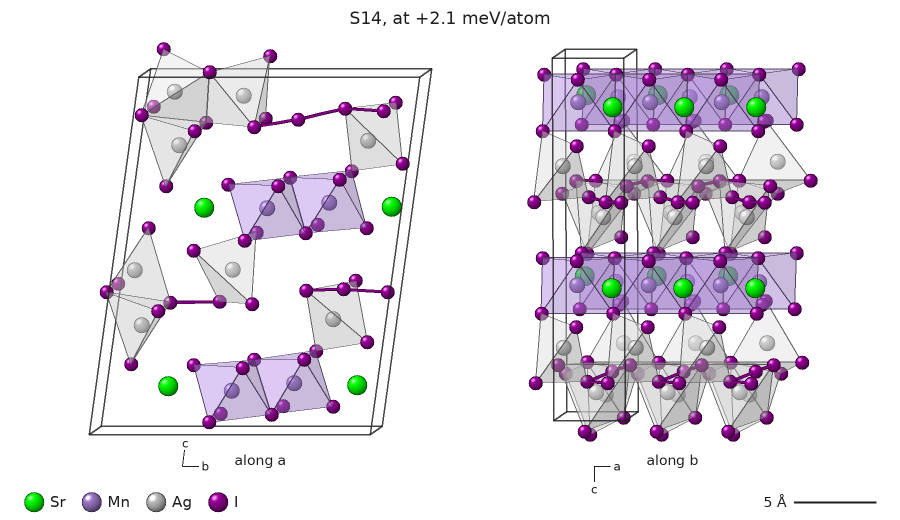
S14, at +2.1 meV/atom, seen along a (left) and along b (right), with its conventional cell outlined. Polyhedra are drawn round Mn and Ag, and the bonds of Sr are left out.

S15, with 48 atoms in the cell that was calculated:
P1; a 4.397, b 17.489, c 22.432, α 80.7, β 89.3, γ 89.8
Sr 0.312 0.271 0.619
Sr 0.804 0.959 0.635
Sr 0.331 0.236 0.120
Sr 0.830 0.927 0.135
Mn 0.786 0.513 0.627
Mn 0.291 0.711 0.628
Mn 0.825 0.481 0.119
Mn 0.307 0.681 0.129
Ag 0.836 0.174 0.807
Ag 0.579 0.124 0.949
Ag 0.468 0.368 0.935
Ag 0.253 0.799 0.787
Ag 0.986 0.134 0.306
Ag 0.471 0.064 0.448
Ag 0.598 0.415 0.451
Ag 0.106 0.781 0.302
I 0.298 0.955 0.742
I 0.807 0.145 0.691
I 0.738 0.585 0.877
I 0.308 0.084 0.562
I 0.804 0.365 0.694
I 0.306 0.470 0.549
I 0.960 0.439 0.859
I 0.820 0.275 0.511
I 0.292 0.563 0.701
I 0.804 0.665 0.556
I 0.423 0.732 0.900
I 0.334 0.242 0.857
I 0.797 0.757 0.709
I 0.306 0.861 0.563
I 0.006 0.033 0.894
I 0.747 0.885 0.900
I 0.327 0.922 0.243
I 0.826 0.111 0.193
I 0.944 0.515 0.363
I 0.339 0.056 0.062
I 0.825 0.333 0.191
I 0.334 0.437 0.043
I 0.213 0.371 0.353
I 0.840 0.249 0.008
I 0.324 0.528 0.194
I 0.826 0.636 0.053
I 0.442 0.682 0.390
I 0.457 0.205 0.356
I 0.817 0.723 0.207
I 0.328 0.832 0.063
I 0.951 0.992 0.398
I 0.708 0.826 0.400
Sr has 8 I at 3.24–3.70 Å; Mn has 6 I at 2.78–3.08 Å; Ag has 4 or 5 I at 2.72–3.34 Å; I–I contacts of 2.82–3.09 Å.
Volume 35.46 Å³/atom. Energy +2.1 meV/atom.
By those neighbours, the Sr polyhedra share edges and faces with one another and form chains; the Mn polyhedra share edges with one another and form chains; the Ag polyhedra share corners and edges with one another and form isolated groups and chains. All the bonds between cations and anions together form isolated groups and a three-dimensional network.

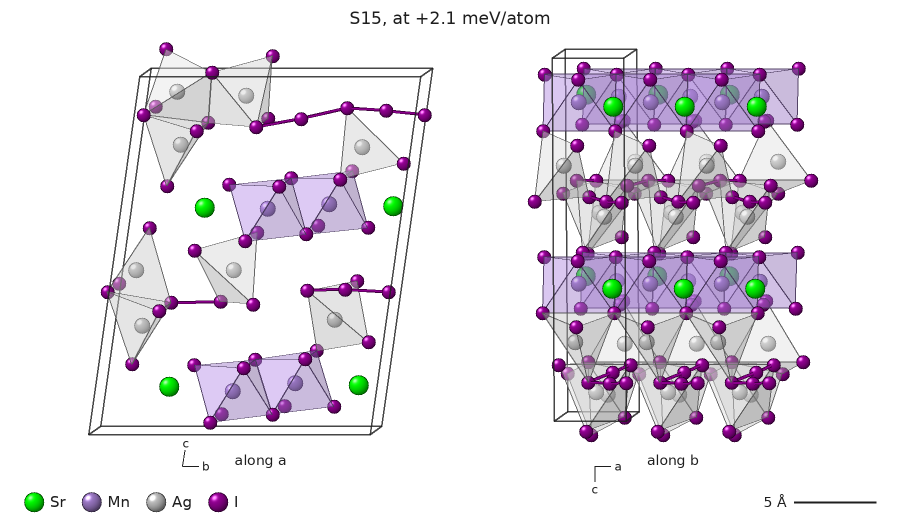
S15, at +2.1 meV/atom, seen along a (left) and along b (right), with its conventional cell outlined. Polyhedra are drawn round Mn and Ag, and the bonds of Sr are left out.

S16, with 24 atoms in the cell that was calculated:
P1; a 4.398, b 11.075, c 17.520, α 83.8, β 89.5, γ 88.9
Sr 0.676 0.756 0.756
Sr 0.179 0.731 0.064
Mn 0.187 0.752 0.511
Mn 0.705 0.736 0.311
Ag 0.164 0.380 0.840
Ag 0.423 0.103 0.879
Ag 0.525 0.123 0.636
Ag 0.873 0.396 0.200
I 0.684 0.516 0.061
I 0.182 0.613 0.876
I 0.252 0.247 0.425
I 0.670 0.877 0.941
I 0.185 0.612 0.655
I 0.673 0.907 0.561
I 0.029 0.279 0.572
I 0.165 0.979 0.751
I 0.691 0.600 0.459
I 0.184 0.886 0.362
I 0.577 0.198 0.276
I 0.669 0.284 0.767
I 0.196 0.578 0.261
I 0.679 0.871 0.166
I 0.997 0.211 0.976
I 0.263 0.199 0.125
Sr has 8 I at 3.23–3.69 Å; Mn has 6 I at 2.81–3.05 Å; Ag has 4 or 5 I at 2.72–3.37 Å; I–I contacts of 2.80–3.07 Å.
Volume 35.34 Å³/atom. Energy +2.1 meV/atom.
By those neighbours, the Sr polyhedra share edges and faces with one another and form chains; the Mn polyhedra share edges with one another and form chains; the Ag polyhedra share corners and edges with one another and form isolated groups and chains. All the bonds between cations and anions together form isolated groups and a three-dimensional network.

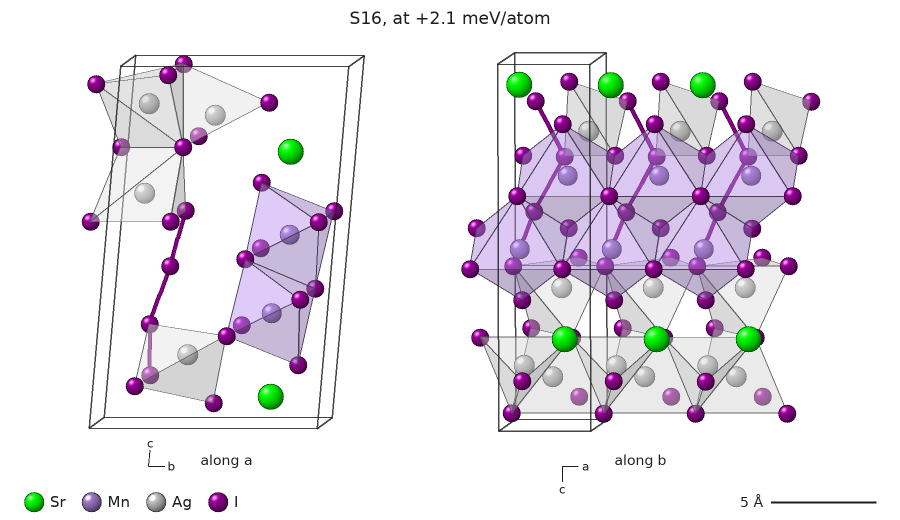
S16, at +2.1 meV/atom, seen along a (left) and along b (right), with its conventional cell outlined. Polyhedra are drawn round Mn and Ag, and the bonds of Sr are left out.

S17, with 24 atoms in the cell that was calculated:
P1; a 4.381, b 11.102, c 17.592, α 84.2, β 89.5, γ 89.5
Sr 0.667 0.759 0.766
Sr 0.173 0.737 0.074
Mn 0.177 0.757 0.515
Mn 0.693 0.739 0.318
Ag 0.164 0.419 0.797
Ag 0.394 0.095 0.888
Ag 0.519 0.129 0.639
Ag 0.859 0.398 0.205
I 0.673 0.523 0.068
I 0.170 0.612 0.881
I 0.261 0.249 0.425
I 0.670 0.879 0.950
I 0.172 0.616 0.660
I 0.666 0.908 0.569
I 0.035 0.280 0.573
I 0.163 0.980 0.757
I 0.678 0.604 0.465
I 0.177 0.890 0.369
I 0.558 0.200 0.276
I 0.665 0.274 0.774
I 0.181 0.583 0.267
I 0.673 0.878 0.175
I 0.999 0.233 0.971
I 0.236 0.205 0.119
Sr has 8 I at 3.23–3.78 Å; Mn has 6 I at 2.81–3.04 Å; Ag has 4 or 5 I at 2.74–3.18 Å; I–I contacts of 2.80–3.11 Å.
Volume 35.47 Å³/atom. Energy +2.2 meV/atom.
By those neighbours, the Sr polyhedra share edges and faces with one another and form chains; the Mn polyhedra share edges with one another and form chains; the Ag polyhedra share corners and edges with one another and form isolated groups and chains. All the bonds between cations and anions together form isolated groups and a three-dimensional network.

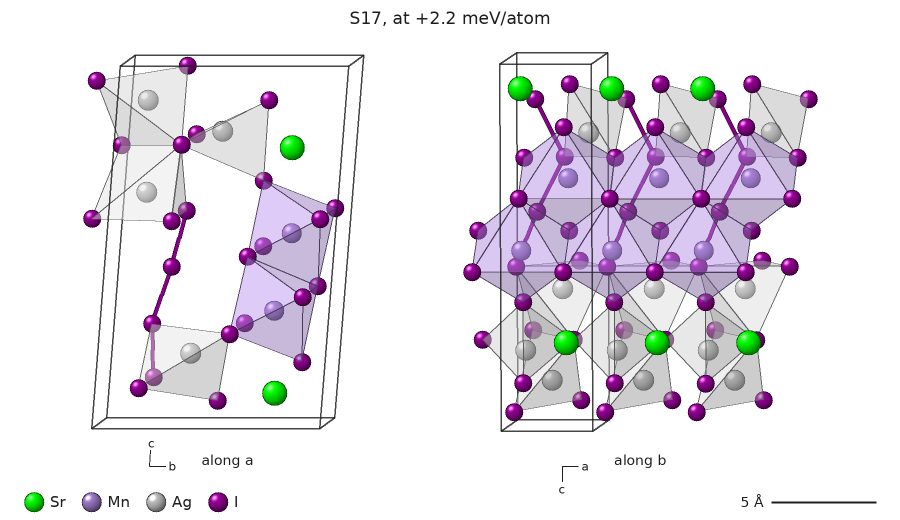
S17, at +2.2 meV/atom, seen along a (left) and along b (right), with its conventional cell outlined. Polyhedra are drawn round Mn and Ag, and the bonds of Sr are left out.

S18, with 48 atoms in the cell that was calculated:
P1; a 4.343, b 18.006, c 22.469, α 101.1, β 91.1, γ 90.1
Sr 0.404 0.264 0.358
Sr 0.918 0.929 0.369
Sr 0.528 0.268 0.858
Sr 0.007 0.932 0.868
Mn 0.925 0.500 0.362
Mn 0.418 0.696 0.366
Mn 0.018 0.503 0.865
Mn 0.503 0.699 0.869
Ag 0.375 0.126 0.201
Ag 0.908 0.194 0.068
Ag 0.320 0.399 0.045
Ag 0.142 0.796 0.186
Ag 0.530 0.120 0.701
Ag 0.949 0.187 0.567
Ag 0.219 0.398 0.543
Ag 0.222 0.798 0.686
I 0.409 0.926 0.259
I 0.873 0.131 0.288
I 0.862 0.035 0.032
I 0.402 0.070 0.420
I 0.902 0.354 0.289
I 0.416 0.453 0.438
I 0.829 0.442 0.125
I 0.925 0.267 0.469
I 0.415 0.547 0.289
I 0.928 0.647 0.438
I 0.737 0.599 0.114
I 0.417 0.246 0.142
I 0.923 0.741 0.292
I 0.434 0.842 0.443
I 0.142 0.988 0.131
I 0.638 0.757 0.105
I 0.487 0.929 0.757
I 0.042 0.135 0.788
I 0.727 0.439 0.624
I 0.530 0.072 0.918
I 0.012 0.358 0.789
I 0.515 0.455 0.939
I 0.074 0.031 0.533
I 0.037 0.268 0.969
I 0.507 0.552 0.793
I 0.016 0.651 0.941
I 0.729 0.597 0.614
I 0.465 0.239 0.641
I 0.007 0.744 0.793
I 0.510 0.846 0.942
I 0.798 0.985 0.632
I 0.721 0.758 0.606
Sr has 7 or 8 I at 3.26–3.86 Å; Mn has 6 I at 2.82–3.03 Å; Ag has 4 I at 2.75–2.94 Å; I–I contacts of 2.80–3.13 Å.
Volume 35.91 Å³/atom. Energy +2.2 meV/atom.
By those neighbours, the Sr polyhedra share faces with one another and form chains; the Mn polyhedra share edges with one another and form chains; the Ag polyhedra share corners with one another and form chains. All the bonds between cations and anions together form isolated groups and a three-dimensional network.

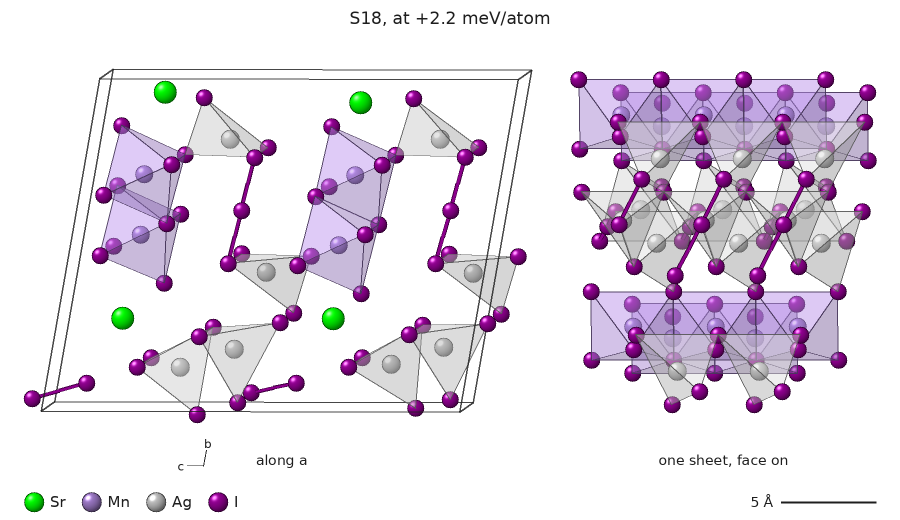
S18, at +2.2 meV/atom, seen along a (left) and as one sheet, face on (right), with its conventional cell outlined. Polyhedra are drawn round Mn and Ag, and the bonds of Sr are left out.

S19, with 24 atoms in the cell that was calculated:
P1; a 4.409, b 11.345, c 17.396, α 78.5, β 90.0, γ 90.0
Sr 0.688 0.743 0.753
Sr 0.189 0.706 0.067
Mn 0.212 0.729 0.510
Mn 0.713 0.721 0.310
Ag 0.030 0.368 0.876
Ag 0.528 0.081 0.944
Ag 0.411 0.077 0.601
Ag 0.908 0.373 0.221
I 0.686 0.491 0.077
I 0.188 0.597 0.884
I 0.070 0.249 0.493
I 0.688 0.852 0.936
I 0.193 0.594 0.663
I 0.698 0.884 0.550
I 0.801 0.271 0.637
I 0.185 0.958 0.744
I 0.700 0.582 0.466
I 0.199 0.868 0.354
I 0.568 0.200 0.326
I 0.555 0.270 0.803
I 0.199 0.566 0.270
I 0.693 0.856 0.157
I 0.053 0.179 0.017
I 0.299 0.179 0.182
Sr has 8 I at 3.26–3.64 Å; Mn has 6 I at 2.79–3.03 Å; Ag has 4 I at 2.72–2.97 Å; I–I contacts of 2.82–3.08 Å.
Volume 35.53 Å³/atom. Energy +2.2 meV/atom.

S20, with 24 atoms in the cell that was calculated:
P1; a 4.389, b 11.104, c 17.544, α 83.9, β 89.5, γ 89.2
Sr 0.622 0.751 0.759
Sr 0.126 0.727 0.069
Mn 0.133 0.743 0.514
Mn 0.650 0.728 0.315
Ag 0.108 0.390 0.825
Ag 0.366 0.094 0.883
Ag 0.467 0.116 0.635
Ag 0.807 0.390 0.203
I 0.629 0.513 0.064
I 0.126 0.610 0.879
I 0.201 0.238 0.425
I 0.620 0.873 0.946
I 0.128 0.604 0.658
I 0.620 0.897 0.565
I 0.976 0.270 0.572
I 0.114 0.974 0.754
I 0.635 0.592 0.462
I 0.131 0.878 0.367
I 0.514 0.190 0.275
I 0.613 0.274 0.769
I 0.138 0.572 0.264
I 0.626 0.867 0.171
I 0.949 0.217 0.972
I 0.198 0.195 0.121
Sr has 8 I at 3.23–3.71 Å; Mn has 6 I at 2.81–3.05 Å; Ag has 4 or 5 I at 2.71–3.19 Å; I–I contacts of 2.82–3.04 Å.
Volume 35.41 Å³/atom. Energy +2.2 meV/atom.

S25, with 24 atoms in the cell that was calculated:
P1; a 4.348, b 11.261, c 18.100, α 101.3, β 90.4, γ 92.5
Sr 0.618 0.738 0.256
Sr 0.142 0.762 0.921
Mn 0.133 0.754 0.495
Mn 0.624 0.759 0.689
Ag 0.172 0.398 0.188
Ag 0.406 0.071 0.143
Ag 0.474 0.115 0.388
Ag 0.328 0.396 0.788
I 0.614 0.542 0.919
I 0.103 0.600 0.130
I 0.908 0.253 0.593
I 0.659 0.856 0.062
I 0.104 0.601 0.351
I 0.637 0.901 0.446
I 0.993 0.273 0.437
I 0.145 0.963 0.262
I 0.614 0.608 0.542
I 0.145 0.905 0.642
I 0.811 0.235 0.751
I 0.649 0.278 0.235
I 0.122 0.609 0.735
I 0.650 0.909 0.836
I 0.030 0.106 0.019
I 0.316 0.301 0.976
Sr has 7 I at 3.27–3.57 Å; Mn has 6 I at 2.84–3.01 Å; Ag has 3 or 4 I at 2.71–2.92 Å; I–I contacts of 2.73–2.93 Å.
Volume 36.17 Å³/atom. Energy +3.3 meV/atom.
By those neighbours, the Sr polyhedra share faces with one another and form chains; the Mn polyhedra share edges with one another and form chains; the Ag polyhedra share corners with one another and form chains. All the bonds between cations and anions together form isolated groups and a three-dimensional network.

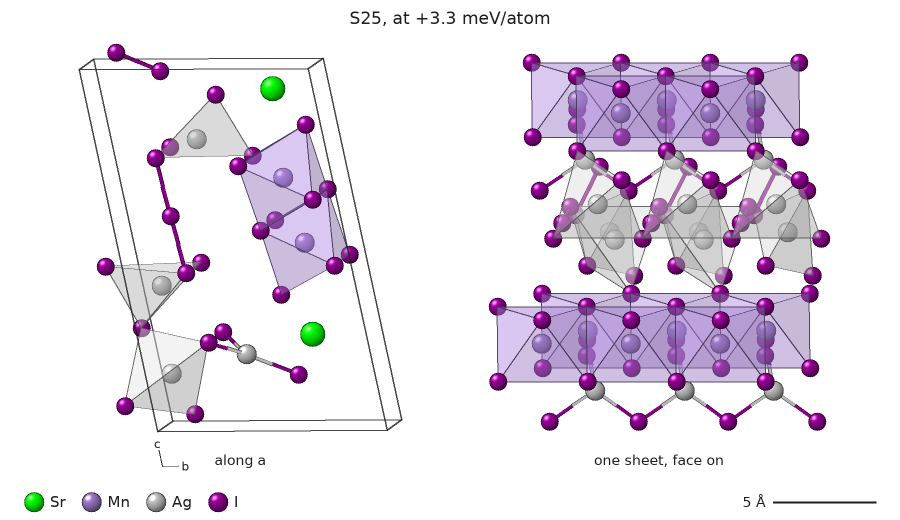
S25, at +3.3 meV/atom, seen along a (left) and as one sheet, face on (right), with its conventional cell outlined. Polyhedra are drawn round Mn and Ag where four to nine neighbours enclose it, and the bonds of Sr are left out.

S143, with 24 atoms in the cell that was calculated:
P1; a 4.343, b 11.101, c 17.976, α 96.2, β 90.3, γ 90.5
Sr 0.133 0.721 0.261
Sr 0.644 0.708 0.941
Mn 0.631 0.725 0.506
Mn 0.136 0.716 0.700
Ag 0.937 0.377 0.068
Ag 0.102 0.035 0.986
Ag 0.616 0.035 0.395
Ag 0.840 0.342 0.812
I 0.137 0.483 0.938
I 0.632 0.575 0.141
I 0.706 0.266 0.458
I 0.147 0.836 0.062
I 0.631 0.590 0.365
I 0.141 0.886 0.456
I 0.083 0.274 0.287
I 0.639 0.937 0.249
I 0.132 0.576 0.558
I 0.643 0.866 0.649
I 0.335 0.193 0.761
I 0.306 0.223 0.146
I 0.644 0.568 0.755
I 0.148 0.859 0.843
I 0.616 0.186 0.969
I 0.516 0.232 0.608
Sr has 7 I at 3.25–3.77 Å; Mn has 6 I at 2.80–3.04 Å; Ag has 4 I at 2.71–3.09 Å; I–I contacts of 2.72–2.95 Å.
Volume 35.90 Å³/atom. Energy +7.1 meV/atom.
By those neighbours, the Sr polyhedra share faces with one another and form chains; the Mn polyhedra share edges with one another and form chains; the Ag polyhedra share corners with one another and form chains. All the bonds between cations and anions together form isolated groups and a three-dimensional network.

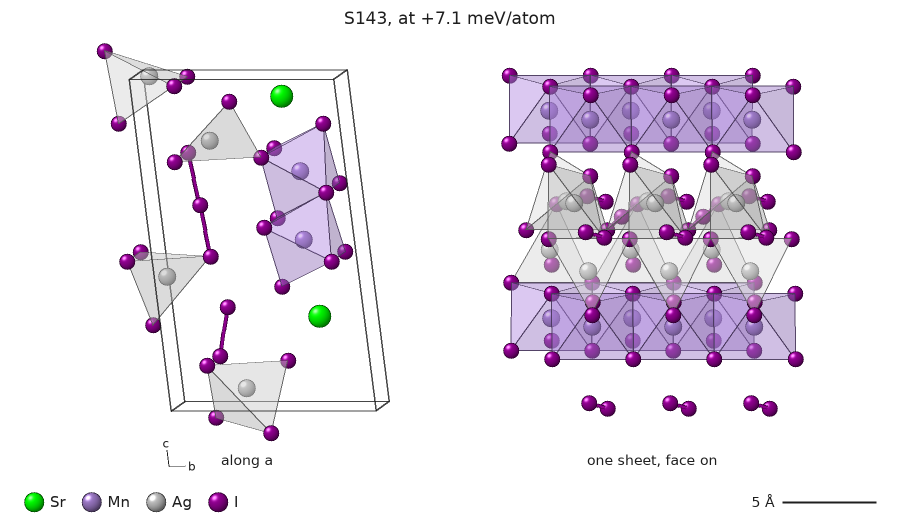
S143, at +7.1 meV/atom, seen along a (left) and as one sheet, face on (right), with its conventional cell outlined. Polyhedra are drawn round Mn and Ag, and the bonds of Sr are left out.

The lowest state's formation energy from the elements is -0.791 eV per atom. It lies at +25.2 meV/atom against the lowest mixture of the competing phases that were tried. At 0 K in this potential, SrMnAg2I8 is unstable against decomposition into MnI2, SrI2, AgI and I2. In this potential, at 100, 200 and 300 K SrMnAg2I8 is unstable, and would split into AgI, I2, MnI2 and SrI2; at 450, 600, 750 and 900 K it is unstable, and would split into AgI, MnI2, SrI2 and I2 gas.
